# Inelastic neutron scattering: Au5I4Cl, polymorph S480

The nominal charges in Au5I4Cl are Au +1, I -1 and Cl -1.

The phonons here are calculated in the learned interatomic potential that was used for the structure search.

A neutron that creates a phonon loses that phonon's energy, so the scattering at each momentum transfer Q maps the spectrum. For one mode of angular frequency ω and eigenvector e, the strength is |Σ b·exp(−Q·U·Q/2)·(Q·e)/√m|²·(n + 1)·ħ/(2ω). Σ runs over the primitive cell's N atoms, b is the natural element's coherent scattering length in pymatgen's table, U the atom's mean square displacement, m its mass and n the mode's occupation. The dynamical matrix is taken at Q with the atoms' positions in its phases, so e already holds the phase factor through which the atoms interfere. S(Q, E) is the sum of the strengths in an energy bin, averaged over the directions of Q, and divided by N and by the bin's width. Modes under 0.1 THz are left out.

## Polymorph S480

The phonons are the learned potential's, from a supercell of 1440 atoms. In each of 40 shells of Q, 0.25 1/Å thick, 100 vectors were drawn at random. The table gives S(Q, E) in thousandths of fm² per meV and atom, averaged over ranges of Q in 1/Å. Empty rows are skipped. Below the optical modes the scattering comes from few of the vectors, and is the least sure. Warming fills the low modes, but its thermal factor also weakens every one-phonon line, so the warm spectrum can lie under the cold one at high energies.

| Energy (meV) | 20 K, Q 0 to 2 | 20 K, Q 2 to 4 | 20 K, Q 4 to 6 | 20 K, Q 6 to 8 | 20 K, Q 8 to 10 | 300 K, Q 2 to 10 |
| --- | --- | --- | --- | --- | --- | --- |
| 0.0 to 1.0 | 0.9 | 31.1 | 67.7 | 185.3 | 694.5 | 544.7 |
| 1.0 to 2.1 | 7.4 | 82.3 | 258.5 | 503.3 | 730.6 | 1032.1 |
| 2.1 to 3.1 | 16.5 | 205.9 | 485.4 | 887.0 | 1430.0 | 1597.4 |
| 3.1 to 4.1 | 15.5 | 212.6 | 502.3 | 854.7 | 1273.9 | 1358.1 |
| 4.1 to 5.1 | 12.9 | 116.7 | 317.1 | 520.4 | 819.1 | 688.8 |
| 5.1 to 6.2 | 11.8 | 112.1 | 266.8 | 497.9 | 748.4 | 534.1 |
| 6.2 to 7.2 | 15.3 | 106.3 | 275.7 | 460.7 | 685.9 | 441.9 |
| 7.2 to 8.2 | 10.0 | 62.9 | 171.4 | 286.1 | 431.8 | 249.7 |
| 8.2 to 9.2 | 4.7 | 22.2 | 57.2 | 100.4 | 163.2 | 83.7 |
| 9.2 to 10.3 | 1.0 | 4.4 | 12.2 | 23.9 | 24.0 | 16.4 |
| 10.3 to 11.3 | 0.1 | 0.2 | 1.4 | 4.0 | 5.2 | 1.5 |
| 11.3 to 12.3 | 16.0 | 105.5 | 266.5 | 446.9 | 612.6 | 231.9 |
| 12.3 to 13.4 | 1.2 | 10.5 | 27.2 | 44.9 | 56.1 | 21.9 |
| 13.4 to 14.4 | 0.5 | 4.2 | 11.4 | 20.6 | 34.0 | 11.3 |
| 14.4 to 15.4 | 0.9 | 6.4 | 16.8 | 32.2 | 43.8 | 15.8 |
| 15.4 to 16.4 | 0.8 | 3.7 | 9.9 | 15.6 | 29.4 | 8.7 |
| 16.4 to 17.5 | 0.5 | 3.5 | 9.7 | 14.9 | 25.5 | 8.0 |
| 17.5 to 18.5 | 0.7 | 6.1 | 14.7 | 25.7 | 43.5 | 11.9 |
| 18.5 to 19.5 | 2.0 | 17.1 | 40.4 | 72.8 | 107.3 | 30.1 |
| 19.5 to 20.5 | 0.2 | 1.8 | 3.9 | 7.3 | 12.2 | 3.1 |
| 20.5 to 21.6 | 0.4 | 2.9 | 7.1 | 14.5 | 16.8 | 5.5 |
| 21.6 to 22.6 | 0.6 | 3.1 | 9.1 | 18.1 | 27.5 | 6.9 |
| 22.6 to 23.6 | 2.5 | 17.9 | 38.1 | 73.9 | 114.7 | 26.2 |
| 23.6 to 24.6 | 1.1 | 3.3 | 9.9 | 23.1 | 32.0 | 7.8 |
| 24.6 to 25.7 | 1.7 | 6.0 | 15.3 | 29.1 | 45.6 | 10.9 |
| 25.7 to 26.7 | 0.4 | 1.1 | 2.5 | 8.3 | 10.7 | 2.4 |
| 29.8 to 30.8 | 3.7 | 19.0 | 50.7 | 88.2 | 127.4 | 23.5 |
| 30.8 to 31.8 | 3.2 | 17.8 | 47.8 | 82.3 | 105.3 | 20.8 |
| 38.0 to 39.0 | 4.8 | 28.6 | 75.0 | 135.8 | 188.8 | 38.7 |
| 39.0 to 40.1 | 0.9 | 4.3 | 12.1 | 28.3 | 40.5 | 7.4 |

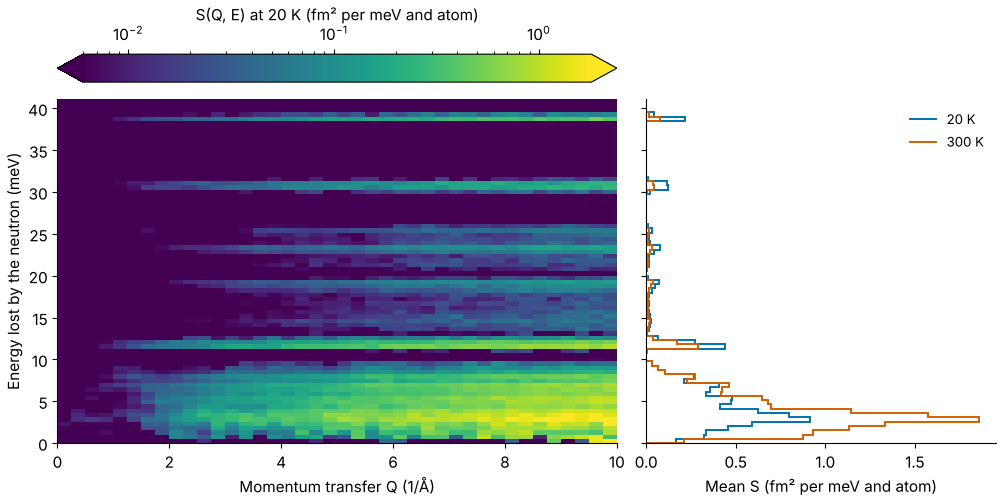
The coherent one-phonon scattering by a powder of S480 at 20 K (left, on a logarithmic scale), and its mean over Q from 2 to 10 1/Å at two temperatures (right). The speckle comes from sampling 100 vectors in each shell of Q.

These are the peaks of the mean spectrum at 20 K. A peak is a bin, 0.51 meV wide, that stands over three combined standard errors above the dip between it and any higher one. The search starts after the first bin that lies wholly above 0.1 THz, and at most the ten highest are listed.

| Energy (meV) | THz | S (fm² per meV and atom) | Standard error of S over ten batches of directions |
| --- | --- | --- | --- |
| 2.8 | 0.68 | 0.9132 | ±0.0341 |
| 5.4 | 1.30 | 0.4776 | ±0.0072 |
| 6.9 | 1.68 | 0.4066 | ±0.0085 |
| 8.0 | 1.92 | 0.2649 | ±0.0061 |
| 11.6 | 2.79 | 0.4417 | ±0.0082 |
| 19.3 | 4.66 | 0.0701 | ±0.0017 |
| 23.4 | 5.65 | 0.0773 | ±0.0018 |
| 25.4 | 6.15 | 0.0311 | ±0.0009 |
| 30.6 | 7.39 | 0.1225 | ±0.0016 |
| 38.8 | 9.37 | 0.2141 | ±0.0034 |

## Limits

As a test, six supercells were drawn from the harmonic phonons' own distribution of displacements, with zero-point motion. This is the rms force that the harmonic constants miss in them, as a share of the whole, at the first of 100, 300 and 600 K where it passes 40%. The test's supercell is smaller than the phonons', and has harmonic constants of its own. A large share need not shift an element's mean frequency much.

| T (K) | All atoms of S480 | Cl | I | Au |
| --- | --- | --- | --- | --- |
| 300 | 39% | 32% | 30% | 45% |
| 600 | 57% | 40% | 41% | 65% |

The bars cover the sampling alone. Incoherent scattering, absorption, scattering by several phonons and the modes' widths are left out, as is which Q and E an instrument can reach. In S480 57% of the rms force at 600 K isn't harmonic, so its values at that temperature and above are rough. For Au in S480 45% of the rms force isn't harmonic at 300 K, so that element's motion is rough from there. No separate long-range electric term is added to the phonons, so the splitting of longitudinal from transverse optical modes is missing at Γ and rough near it.
